# Permittivity and Born charges: In4TeCl16, polymorph S8

The nominal charges in In4TeCl16 are In +3, Te +4 and Cl -1.

## The electrons' response

A steady field polarises the electrons while the nuclei stay where they are. Density-functional perturbation theory gives that response, local fields included, here in r²SCAN in our DFT code, starting from a mesh of 3×2×1 k-points. The cell is the one that was relaxed for the vibrations, in r²SCAN+rVV10, and the axes are its Cartesian ones. The gap in this run is 3.42 eV.

It printed the following, with the sites numbered from 0 in the order Cl1, Cl2, Cl3, Cl4, Cl5, Cl6, Cl7, Cl8, Cl9, Cl10, Cl11, Cl12, Cl13, Cl14, Cl15, Cl16, Cl17, Cl18, Cl19, Cl20, Cl21, Cl22, Cl23, Cl24, Cl25, Cl26, Cl27, Cl28, Cl29, Cl30, Cl31, Cl32, In1, In2, In3, In4, In5, In6, In7, In8, Te1, Te2.

```
  ε∞ (high-frequency dielectric tensor):
        2.781291    -0.000000    -0.020639
       -0.000000     2.957532     0.000000
       -0.020639     0.000000     3.250273
  Born effective charges Z* (e; rows j = field, columns β = displacement):
    site 0:
        -0.69270    0.25708   -0.03385
         0.24043   -0.98325   -0.37234
        -0.03007   -0.36556   -1.39907
    site 1:
        -0.74645   -0.16204   -0.04471
        -0.09191   -0.93721    0.43086
         0.02278    0.41406   -1.40543
    site 2:
        -0.73430    0.05808    0.20687
         0.06472   -1.73103   -0.02428
         0.20769    0.01291   -0.69173
    site 3:
        -0.69270   -0.25708   -0.03385
        -0.24043   -0.98325    0.37234
        -0.03007    0.36556   -1.39907
    site 4:
        -0.76226   -0.26600   -0.07467
        -0.20974   -0.91261    0.35565
        -0.07107    0.34895   -1.44830
    site 5:
        -0.72322    0.19306   -0.09108
         0.09836   -0.88577   -0.42027
        -0.02200   -0.40421   -1.42737
    site 6:
        -0.72322   -0.19306   -0.09108
        -0.09836   -0.88577    0.42027
        -0.02200    0.40421   -1.42737
    site 7:
        -0.76226    0.26600   -0.07467
         0.20974   -0.91261   -0.35565
        -0.07107   -0.34895   -1.44830
    site 8:
        -0.83435    0.82955    0.45748
         0.57296   -0.83689   -0.37741
         0.50359   -0.61956   -0.58118
    site 9:
        -0.84558    0.83798    0.45060
         0.59271   -0.85216   -0.38406
         0.50037   -0.62774   -0.57028
    site 10:
        -0.81885    0.30529   -0.43559
         0.16092   -0.63248   -0.41140
        -0.62912   -0.71869   -2.28484
    site 11:
        -0.83089    0.30897   -0.44870
         0.17901   -0.64864   -0.41312
        -0.59810   -0.71713   -2.25292
    site 12:
        -0.75518   -0.22733   -0.06460
        -0.14314   -0.88216    0.38565
        -0.04684    0.39760   -1.41765
    site 13:
        -0.72880   -0.25075   -0.07672
        -0.22297   -0.97043    0.40526
        -0.03659    0.37865   -1.41966
    site 14:
        -0.78696    0.01774    0.23282
         0.01425   -1.59529    0.00139
         0.14393    0.02048   -0.65979
    site 15:
        -0.71982   -0.21026   -0.07191
        -0.14233   -0.91386    0.38970
        -0.03129    0.41348   -1.42804
    site 16:
        -0.73430   -0.05808    0.20687
        -0.06472   -1.73103    0.02428
         0.20769   -0.01291   -0.69173
    site 17:
        -0.82648    0.02544    0.21636
         0.02549   -1.52579   -0.00144
         0.07270    0.03807   -0.67992
    site 18:
        -0.75320   -0.26407   -0.06210
        -0.21192   -0.92674    0.39770
        -0.05535    0.36763   -1.41078
    site 19:
        -0.73929   -0.01722    0.20836
        -0.02260   -1.69209    0.00693
         0.17680   -0.02379   -0.66979
    site 20:
        -0.75320    0.26407   -0.06210
         0.21192   -0.92674   -0.39770
        -0.05535   -0.36763   -1.41078
    site 21:
        -0.73929    0.01722    0.20836
         0.02260   -1.69209   -0.00693
         0.17680    0.02379   -0.66979
    site 22:
        -0.82648   -0.02544    0.21636
        -0.02549   -1.52579    0.00144
         0.07270   -0.03807   -0.67992
    site 23:
        -0.74645    0.16204   -0.04471
         0.09191   -0.93721   -0.43086
         0.02278   -0.41406   -1.40543
    site 24:
        -0.72880    0.25075   -0.07672
         0.22297   -0.97043   -0.40526
        -0.03659   -0.37865   -1.41966
    site 25:
        -0.75518    0.22733   -0.06460
         0.14314   -0.88216   -0.38565
        -0.04684   -0.39760   -1.41765
    site 26:
        -0.71982    0.21026   -0.07191
         0.14233   -0.91386   -0.38970
        -0.03129   -0.41348   -1.42804
    site 27:
        -0.78696   -0.01774    0.23282
        -0.01425   -1.59529   -0.00139
         0.14393   -0.02048   -0.65979
    site 28:
        -0.84558   -0.83798    0.45060
        -0.59271   -0.85216    0.38406
         0.50037    0.62774   -0.57028
    site 29:
        -0.81885   -0.30529   -0.43559
        -0.16092   -0.63248    0.41140
        -0.62912    0.71869   -2.28484
    site 30:
        -0.83089   -0.30897   -0.44870
        -0.17901   -0.64864    0.41312
        -0.59810    0.71713   -2.25292
    site 31:
        -0.83435   -0.82955    0.45748
        -0.57296   -0.83689    0.37741
         0.50359    0.61956   -0.58118
    site 32:
         2.15829   -0.05099   -0.11565
        -0.08148    3.70649   -0.03395
        -0.12936   -0.05317    3.47541
    site 33:
         2.22995   -0.14998   -0.09360
        -0.12665    3.43736   -0.05946
        -0.08266   -0.11557    3.50756
    site 34:
         2.15829    0.05099   -0.11565
         0.08148    3.70649    0.03395
        -0.12936    0.05317    3.47541
    site 35:
         2.22995    0.14998   -0.09360
         0.12665    3.43736    0.05946
        -0.08266    0.11557    3.50756
    site 36:
         2.30410    0.07300   -0.06134
         0.08393    3.30917    0.00408
        -0.02715    0.04023    3.53022
    site 37:
         2.22730    0.13230   -0.07476
         0.11904    3.49937    0.06890
        -0.08030    0.10521    3.50951
    site 38:
         2.22730   -0.13230   -0.07476
        -0.11904    3.49937   -0.06890
        -0.08030   -0.10521    3.50951
    site 39:
         2.30410   -0.07300   -0.06134
        -0.08393    3.30917   -0.00408
        -0.02715   -0.04023    3.53022
    site 40:
         3.38850    0.00000   -0.00964
         0.00000    2.95771    0.00000
         0.20855    0.00000    5.71169
    site 41:
         3.36888    0.00000   -0.03675
         0.00000    2.99032    0.00000
         0.21554    0.00000    5.73641
  Z* charge neutrality: 1.340e-1 e pre-enforcement
  solved inside a basis spanned on kpoints, on 6×4×2 k-points, taken by the longest dipole's decay: ε∞ is read to err by 2.2e-2, Z* by 1.0e-1 e
```

From the change between its meshes, our DFT code puts the error of ε∞ at 0.022 and that of the charges at 0.1 e.

The principal values of the electronic permittivity ε∞ are 2.780, 2.958 and 3.251, with a mean of 2.996. Their square roots, 1.667, 1.720 and 1.803, are the refractive indices well below the gap and above the vibrations.

## Born charges

A Born charge Z*(αβ) is the dipole along α that appears for each Å that the atom moves along β, which is also the force along β in a field along α. The charges have to sum to zero over the cell. Our DFT code's raw ones missed that by 0.13 e, which it took off itself. The printed tensors come to the following in e, for one atom of each site:

| Site | Atoms | Mean | Principal values of the symmetric part |
| --- | --- | --- | --- |
| Cl1 | 2 | -1.025 | -1.63 -0.96 -0.49 |
| Cl2 | 2 | -1.030 | -1.66 -0.83 -0.60 |
| Cl3 | 2 | -1.052 | -1.74 -0.92 -0.50 |
| Cl5 | 2 | -1.041 | -1.63 -0.99 -0.50 |
| Cl6 | 2 | -1.012 | -1.65 -0.85 -0.54 |
| Cl9 | 2 | -0.751 | -1.90 -0.22 -0.13 |
| Cl10 | 2 | -0.756 | -1.92 -0.22 -0.13 |
| Cl11 | 2 | -1.245 | -2.57 -0.97 -0.19 |
| Cl12 | 2 | -1.244 | -2.54 -1.00 -0.19 |
| Cl13 | 2 | -1.018 | -1.63 -0.91 -0.52 |
| Cl14 | 2 | -1.040 | -1.65 -0.97 -0.50 |
| Cl15 | 2 | -1.014 | -1.60 -0.92 -0.52 |
| Cl16 | 2 | -1.021 | -1.65 -0.89 -0.53 |
| Cl18 | 2 | -1.011 | -1.53 -0.92 -0.59 |
| Cl19 | 2 | -1.030 | -1.63 -0.97 -0.50 |
| Cl20 | 2 | -1.034 | -1.69 -0.90 -0.51 |
| In1 | 2 | 3.113 | 2.14 3.48 3.72 |
| In2 | 2 | 3.058 | 2.21 3.40 3.57 |
| In5 | 2 | 3.048 | 2.30 3.31 3.53 |
| In6 | 2 | 3.079 | 2.21 3.43 3.59 |
| Te1 | 1 | 4.019 | 2.96 3.38 5.72 |
| Te2 | 1 | 4.032 | 2.99 3.37 5.74 |

The mean Born charges are -1.02 on Cl (nominally -1), +3.07 on In (nominally +3) and +4.03 on Te (nominally +4). A Born charge differs from the ion's own charge because electrons shift along the bonds as their lengths change. The nominal charges are only those assumed for the formula, and needn't be the ions' own.

## The lattice's part

In a slow field the ions move too, along the modes that were calculated for the vibrations at Γ. A mode with the mass-weighted eigenvector e has the dipole p(α) = Σ Z*(αβ) e(β)/√m, summed over the atoms, and adds 4π(e²/4πε₀) p(α) p(β)/(V ω²) to the permittivity, where e²/4πε₀ = 14.400 eV Å.

For the mode that adds most, at 117 cm⁻¹ (B), |p|² is 0.58584 e²/amu, ω² is 0.05040 eV/Å²/amu and V is 1261.20 Å³. So it adds 4π × 14.400 × 0.58584/(1261.20 × 0.05040) = 1.668 to the trace, or 0.556 to the mean. All the real modes that carry a dipole follow.

| cm⁻¹ | Symmetry | Dipole p (e/√amu) | Δε xx | yy | zz | yz | xz | xy | Mean |
| --- | --- | --- | --- | --- | --- | --- | --- | --- | --- |
| 16.7 | A | 0.0000 -0.0072 0.0000 | 0.000 | 0.007 | 0.000 | 0.000 | 0.000 | 0.000 | 0.002 |
| 17.8 | B | 0.0000 0.0000 0.0031 | 0.000 | 0.000 | 0.001 | 0.000 | 0.000 | 0.000 | 0.000 |
| 18.6 | B | 0.0023 0.0000 -0.0406 | 0.001 | 0.000 | 0.186 | 0.000 | -0.011 | 0.000 | 0.062 |
| 18.8 | A | 0.0000 -0.0026 0.0000 | 0.000 | 0.001 | 0.000 | 0.000 | 0.000 | 0.000 | 0.000 |
| 31.8 | A | 0.0000 0.0026 0.0000 | 0.000 | 0.000 | 0.000 | 0.000 | 0.000 | 0.000 | 0.000 |
| 33.4 | B | 0.0033 0.0000 0.0038 | 0.000 | 0.000 | 0.000 | 0.000 | 0.000 | 0.000 | 0.000 |
| 36.5 | B | 0.0009 0.0000 -0.0051 | 0.000 | 0.000 | 0.001 | 0.000 | 0.000 | 0.000 | 0.000 |
| 37.1 | B | -0.0016 0.0000 -0.0173 | 0.000 | 0.000 | 0.009 | 0.000 | 0.001 | 0.000 | 0.003 |
| 37.7 | A | 0.0000 -0.0009 0.0000 | 0.000 | 0.000 | 0.000 | 0.000 | 0.000 | 0.000 | 0.000 |
| 42.9 | B | -0.0054 0.0000 0.0288 | 0.001 | 0.000 | 0.018 | 0.000 | -0.003 | 0.000 | 0.006 |
| 44.3 | A | 0.0000 -0.0094 0.0000 | 0.000 | 0.002 | 0.000 | 0.000 | 0.000 | 0.000 | 0.001 |
| 47.2 | B | -0.0210 0.0000 0.1469 | 0.008 | 0.000 | 0.378 | 0.000 | -0.054 | 0.000 | 0.129 |
| 49.0 | B | -0.0038 0.0000 0.0677 | 0.000 | 0.000 | 0.074 | 0.000 | -0.004 | 0.000 | 0.025 |
| 51.4 | A | 0.0000 -0.0099 0.0000 | 0.000 | 0.001 | 0.000 | 0.000 | 0.000 | 0.000 | 0.000 |
| 52.9 | B | -0.0074 0.0000 0.0553 | 0.001 | 0.000 | 0.043 | 0.000 | -0.006 | 0.000 | 0.014 |
| 54.0 | B | 0.0114 0.0000 -0.2634 | 0.002 | 0.000 | 0.928 | 0.000 | -0.040 | 0.000 | 0.310 |
| 59.8 | A | 0.0000 -0.0021 0.0000 | 0.000 | 0.000 | 0.000 | 0.000 | 0.000 | 0.000 | 0.000 |
| 66.1 | A | 0.0000 -0.0141 0.0000 | 0.000 | 0.002 | 0.000 | 0.000 | 0.000 | 0.000 | 0.001 |
| 68.2 | B | -0.0006 0.0000 0.0280 | 0.000 | 0.000 | 0.007 | 0.000 | 0.000 | 0.000 | 0.002 |
| 68.2 | A | 0.0000 -0.0039 0.0000 | 0.000 | 0.000 | 0.000 | 0.000 | 0.000 | 0.000 | 0.000 |
| 73.6 | B | -0.0011 0.0000 -0.0072 | 0.000 | 0.000 | 0.000 | 0.000 | 0.000 | 0.000 | 0.000 |
| 77.3 | A | 0.0000 0.0129 0.0000 | 0.000 | 0.001 | 0.000 | 0.000 | 0.000 | 0.000 | 0.000 |
| 82.4 | A | 0.0000 -0.0212 0.0000 | 0.000 | 0.003 | 0.000 | 0.000 | 0.000 | 0.000 | 0.001 |
| 83.0 | B | -0.0057 0.0000 -0.0139 | 0.000 | 0.000 | 0.001 | 0.000 | 0.000 | 0.000 | 0.000 |
| 84.0 | B | -0.0084 0.0000 -0.0229 | 0.000 | 0.000 | 0.003 | 0.000 | 0.001 | 0.000 | 0.001 |
| 84.1 | A | 0.0000 0.0200 0.0000 | 0.000 | 0.002 | 0.000 | 0.000 | 0.000 | 0.000 | 0.001 |
| 85.0 | B | -0.0098 0.0000 -0.0109 | 0.001 | 0.000 | 0.001 | 0.000 | 0.001 | 0.000 | 0.000 |
| 85.9 | A | 0.0000 -0.0033 0.0000 | 0.000 | 0.000 | 0.000 | 0.000 | 0.000 | 0.000 | 0.000 |
| 86.0 | B | 0.0055 0.0000 0.0267 | 0.000 | 0.000 | 0.004 | 0.000 | 0.001 | 0.000 | 0.001 |
| 87.5 | A | 0.0000 0.0104 0.0000 | 0.000 | 0.001 | 0.000 | 0.000 | 0.000 | 0.000 | 0.000 |
| 89.3 | B | 0.0211 0.0000 -0.0080 | 0.002 | 0.000 | 0.000 | 0.000 | -0.001 | 0.000 | 0.001 |
| 91.4 | A | 0.0000 0.0120 0.0000 | 0.000 | 0.001 | 0.000 | 0.000 | 0.000 | 0.000 | 0.000 |
| 91.6 | B | 0.0090 0.0000 0.0001 | 0.000 | 0.000 | 0.000 | 0.000 | 0.000 | 0.000 | 0.000 |
| 95.7 | A | 0.0000 0.0087 0.0000 | 0.000 | 0.000 | 0.000 | 0.000 | 0.000 | 0.000 | 0.000 |
| 97.8 | B | 0.0446 0.0000 0.0261 | 0.008 | 0.000 | 0.003 | 0.000 | 0.005 | 0.000 | 0.004 |
| 97.9 | A | 0.0000 -0.0145 0.0000 | 0.000 | 0.001 | 0.000 | 0.000 | 0.000 | 0.000 | 0.000 |
| 98.5 | B | 0.0651 0.0000 -0.0158 | 0.017 | 0.000 | 0.001 | 0.000 | -0.004 | 0.000 | 0.006 |
| 98.9 | B | 0.1263 0.0000 -0.0062 | 0.064 | 0.000 | 0.000 | 0.000 | -0.003 | 0.000 | 0.021 |
| 100.1 | A | 0.0000 -0.0218 0.0000 | 0.000 | 0.002 | 0.000 | 0.000 | 0.000 | 0.000 | 0.001 |
| 101.3 | A | 0.0000 0.0060 0.0000 | 0.000 | 0.000 | 0.000 | 0.000 | 0.000 | 0.000 | 0.000 |
| 102.6 | B | -0.0556 0.0000 0.0429 | 0.011 | 0.000 | 0.007 | 0.000 | -0.009 | 0.000 | 0.006 |
| 107.9 | A | 0.0000 0.0200 0.0000 | 0.000 | 0.001 | 0.000 | 0.000 | 0.000 | 0.000 | 0.000 |
| 109.0 | A | 0.0000 0.0723 0.0000 | 0.000 | 0.017 | 0.000 | 0.000 | 0.000 | 0.000 | 0.006 |
| 110.1 | B | 0.0216 0.0000 -0.1008 | 0.002 | 0.000 | 0.033 | 0.000 | -0.007 | 0.000 | 0.011 |
| 114.1 | B | -0.0196 0.0000 0.0288 | 0.001 | 0.000 | 0.002 | 0.000 | -0.002 | 0.000 | 0.001 |
| 117.1 | B | 0.0346 0.0000 -0.7646 | 0.003 | 0.000 | 1.664 | 0.000 | -0.075 | 0.000 | 0.556 |
| 117.8 | A | 0.0000 0.6294 0.0000 | 0.000 | 1.113 | 0.000 | 0.000 | 0.000 | 0.000 | 0.371 |
| 118.1 | A | 0.0000 -0.1602 0.0000 | 0.000 | 0.072 | 0.000 | 0.000 | 0.000 | 0.000 | 0.024 |
| 118.1 | B | -0.0067 0.0000 0.1925 | 0.000 | 0.000 | 0.104 | 0.000 | -0.004 | 0.000 | 0.035 |
| 119.8 | A | 0.0000 0.2520 0.0000 | 0.000 | 0.173 | 0.000 | 0.000 | 0.000 | 0.000 | 0.058 |
| 122.5 | B | 0.0469 0.0000 -0.3548 | 0.006 | 0.000 | 0.327 | 0.000 | -0.043 | 0.000 | 0.111 |
| 125.1 | A | 0.0000 -0.0320 0.0000 | 0.000 | 0.003 | 0.000 | 0.000 | 0.000 | 0.000 | 0.001 |
| 126.2 | B | -0.0364 0.0000 0.3941 | 0.003 | 0.000 | 0.381 | 0.000 | -0.035 | 0.000 | 0.128 |
| 131.3 | A | 0.0000 0.0154 0.0000 | 0.000 | 0.001 | 0.000 | 0.000 | 0.000 | 0.000 | 0.000 |
| 131.3 | B | 0.0023 0.0000 0.0371 | 0.000 | 0.000 | 0.003 | 0.000 | 0.000 | 0.000 | 0.001 |
| 131.5 | A | 0.0000 0.0353 0.0000 | 0.000 | 0.003 | 0.000 | 0.000 | 0.000 | 0.000 | 0.001 |
| 131.5 | B | -0.0028 0.0000 0.0471 | 0.000 | 0.000 | 0.005 | 0.000 | 0.000 | 0.000 | 0.002 |
| 133.7 | B | -0.0077 0.0000 0.1778 | 0.000 | 0.000 | 0.069 | 0.000 | -0.003 | 0.000 | 0.023 |
| 135.5 | B | 0.0086 0.0000 0.3268 | 0.000 | 0.000 | 0.227 | 0.000 | 0.006 | 0.000 | 0.076 |
| 136.4 | A | 0.0000 0.0007 0.0000 | 0.000 | 0.000 | 0.000 | 0.000 | 0.000 | 0.000 | 0.000 |
| 137.9 | B | -0.0258 0.0000 0.2222 | 0.001 | 0.000 | 0.101 | 0.000 | -0.012 | 0.000 | 0.034 |
| 138.1 | A | 0.0000 0.0019 0.0000 | 0.000 | 0.000 | 0.000 | 0.000 | 0.000 | 0.000 | 0.000 |
| 142.3 | A | 0.0000 0.0617 0.0000 | 0.000 | 0.007 | 0.000 | 0.000 | 0.000 | 0.000 | 0.002 |
| 144.5 | A | 0.0000 0.0754 0.0000 | 0.000 | 0.011 | 0.000 | 0.000 | 0.000 | 0.000 | 0.004 |
| 146.5 | B | -0.0224 0.0000 -0.0065 | 0.001 | 0.000 | 0.000 | 0.000 | 0.000 | 0.000 | 0.000 |
| 146.8 | A | 0.0000 0.0350 0.0000 | 0.000 | 0.002 | 0.000 | 0.000 | 0.000 | 0.000 | 0.001 |
| 177.7 | B | 0.0044 0.0000 -0.0043 | 0.000 | 0.000 | 0.000 | 0.000 | 0.000 | 0.000 | 0.000 |
| 178.6 | B | -0.0007 0.0000 -0.0449 | 0.000 | 0.000 | 0.002 | 0.000 | 0.000 | 0.000 | 0.001 |
| 178.7 | A | 0.0000 0.0564 0.0000 | 0.000 | 0.004 | 0.000 | 0.000 | 0.000 | 0.000 | 0.001 |
| 179.1 | A | 0.0000 0.0760 0.0000 | 0.000 | 0.007 | 0.000 | 0.000 | 0.000 | 0.000 | 0.002 |
| 181.3 | A | 0.0000 0.0371 0.0000 | 0.000 | 0.002 | 0.000 | 0.000 | 0.000 | 0.000 | 0.001 |
| 184.3 | B | 0.0203 0.0000 -0.0042 | 0.000 | 0.000 | 0.000 | 0.000 | 0.000 | 0.000 | 0.000 |
| 185.6 | A | 0.0000 0.2106 0.0000 | 0.000 | 0.050 | 0.000 | 0.000 | 0.000 | 0.000 | 0.017 |
| 189.4 | A | 0.0000 -0.1836 0.0000 | 0.000 | 0.037 | 0.000 | 0.000 | 0.000 | 0.000 | 0.012 |
| 190.6 | B | -0.0086 0.0000 -0.0095 | 0.000 | 0.000 | 0.000 | 0.000 | 0.000 | 0.000 | 0.000 |
| 211.2 | B | -0.0052 0.0000 0.1540 | 0.000 | 0.000 | 0.021 | 0.000 | -0.001 | 0.000 | 0.007 |
| 212.0 | A | 0.0000 0.6638 0.0000 | 0.000 | 0.383 | 0.000 | 0.000 | 0.000 | 0.000 | 0.128 |
| 214.6 | B | -0.0369 0.0000 0.6821 | 0.001 | 0.000 | 0.394 | 0.000 | -0.021 | 0.000 | 0.132 |
| 216.3 | A | 0.0000 -0.0304 0.0000 | 0.000 | 0.001 | 0.000 | 0.000 | 0.000 | 0.000 | 0.000 |
| 222.7 | B | 0.0492 0.0000 0.0350 | 0.002 | 0.000 | 0.001 | 0.000 | 0.001 | 0.000 | 0.001 |
| 222.8 | A | 0.0000 0.0175 0.0000 | 0.000 | 0.000 | 0.000 | 0.000 | 0.000 | 0.000 | 0.000 |
| 227.4 | B | 0.0134 0.0000 -0.0264 | 0.000 | 0.000 | 0.001 | 0.000 | 0.000 | 0.000 | 0.000 |
| 229.4 | B | 0.0533 0.0000 0.3855 | 0.002 | 0.000 | 0.110 | 0.000 | 0.015 | 0.000 | 0.037 |
| 230.2 | A | 0.0000 0.1242 0.0000 | 0.000 | 0.011 | 0.000 | 0.000 | 0.000 | 0.000 | 0.004 |
| 234.1 | A | 0.0000 -0.1707 0.0000 | 0.000 | 0.021 | 0.000 | 0.000 | 0.000 | 0.000 | 0.007 |
| 234.2 | B | 0.0735 0.0000 -0.8433 | 0.004 | 0.000 | 0.506 | 0.000 | -0.044 | 0.000 | 0.170 |
| 234.6 | A | 0.0000 -0.4404 0.0000 | 0.000 | 0.138 | 0.000 | 0.000 | 0.000 | 0.000 | 0.046 |
| 235.9 | B | -0.0222 0.0000 0.0979 | 0.000 | 0.000 | 0.007 | 0.000 | -0.002 | 0.000 | 0.002 |
| 237.2 | A | 0.0000 0.8587 0.0000 | 0.000 | 0.511 | 0.000 | 0.000 | 0.000 | 0.000 | 0.170 |
| 237.9 | B | 0.0445 0.0000 0.3184 | 0.001 | 0.000 | 0.070 | 0.000 | 0.010 | 0.000 | 0.024 |
| 244.0 | B | -0.4054 0.0000 -0.6928 | 0.108 | 0.000 | 0.314 | 0.000 | 0.184 | 0.000 | 0.141 |
| 250.0 | A | 0.0000 -0.0215 0.0000 | 0.000 | 0.000 | 0.000 | 0.000 | 0.000 | 0.000 | 0.000 |
| 252.4 | A | 0.0000 -0.2067 0.0000 | 0.000 | 0.026 | 0.000 | 0.000 | 0.000 | 0.000 | 0.009 |
| 253.0 | A | 0.0000 -0.0198 0.0000 | 0.000 | 0.000 | 0.000 | 0.000 | 0.000 | 0.000 | 0.000 |
| 253.2 | B | -0.0257 0.0000 -0.1028 | 0.000 | 0.000 | 0.006 | 0.000 | 0.002 | 0.000 | 0.002 |
| 254.6 | A | 0.0000 -0.0717 0.0000 | 0.000 | 0.003 | 0.000 | 0.000 | 0.000 | 0.000 | 0.001 |
| 256.5 | A | 0.0000 0.0060 0.0000 | 0.000 | 0.000 | 0.000 | 0.000 | 0.000 | 0.000 | 0.000 |
| 256.7 | B | -0.0400 0.0000 -0.1157 | 0.001 | 0.000 | 0.008 | 0.000 | 0.003 | 0.000 | 0.003 |
| 261.9 | B | 0.0394 0.0000 0.0877 | 0.001 | 0.000 | 0.004 | 0.000 | 0.002 | 0.000 | 0.002 |
| 262.6 | A | 0.0000 -0.0513 0.0000 | 0.000 | 0.001 | 0.000 | 0.000 | 0.000 | 0.000 | 0.000 |
| 267.1 | B | -0.0012 0.0000 0.0020 | 0.000 | 0.000 | 0.000 | 0.000 | 0.000 | 0.000 | 0.000 |
| 268.5 | B | -0.0487 0.0000 -0.0087 | 0.001 | 0.000 | 0.000 | 0.000 | 0.000 | 0.000 | 0.000 |
| 271.0 | A | 0.0000 -0.0131 0.0000 | 0.000 | 0.000 | 0.000 | 0.000 | 0.000 | 0.000 | 0.000 |
| 273.2 | A | 0.0000 0.0025 0.0000 | 0.000 | 0.000 | 0.000 | 0.000 | 0.000 | 0.000 | 0.000 |
| 273.6 | A | 0.0000 -0.0017 0.0000 | 0.000 | 0.000 | 0.000 | 0.000 | 0.000 | 0.000 | 0.000 |
| 273.7 | B | -0.0187 0.0000 0.0235 | 0.000 | 0.000 | 0.000 | 0.000 | 0.000 | 0.000 | 0.000 |
| 274.0 | B | 0.0108 0.0000 0.0042 | 0.000 | 0.000 | 0.000 | 0.000 | 0.000 | 0.000 | 0.000 |
| 274.1 | A | 0.0000 -0.0538 0.0000 | 0.000 | 0.002 | 0.000 | 0.000 | 0.000 | 0.000 | 0.001 |
| 276.5 | B | -0.0240 0.0000 -0.0106 | 0.000 | 0.000 | 0.000 | 0.000 | 0.000 | 0.000 | 0.000 |
| 282.8 | A | 0.0000 0.0303 0.0000 | 0.000 | 0.000 | 0.000 | 0.000 | 0.000 | 0.000 | 0.000 |
| 282.9 | B | -0.8600 0.0000 0.1398 | 0.361 | 0.000 | 0.010 | 0.000 | -0.059 | 0.000 | 0.123 |
| 286.7 | B | 0.1335 0.0000 -0.0184 | 0.008 | 0.000 | 0.000 | 0.000 | -0.001 | 0.000 | 0.003 |
| 286.9 | A | 0.0000 0.0217 0.0000 | 0.000 | 0.000 | 0.000 | 0.000 | 0.000 | 0.000 | 0.000 |
| 288.3 | B | -0.1683 0.0000 0.0451 | 0.013 | 0.000 | 0.001 | 0.000 | -0.004 | 0.000 | 0.005 |
| 288.5 | B | -0.0305 0.0000 -0.0317 | 0.000 | 0.000 | 0.000 | 0.000 | 0.000 | 0.000 | 0.000 |
| 288.6 | A | 0.0000 0.0008 0.0000 | 0.000 | 0.000 | 0.000 | 0.000 | 0.000 | 0.000 | 0.000 |
| 290.7 | B | 0.0324 0.0000 -0.0470 | 0.000 | 0.000 | 0.001 | 0.000 | -0.001 | 0.000 | 0.001 |
| 290.8 | A | 0.0000 -0.0001 0.0000 | 0.000 | 0.000 | 0.000 | 0.000 | 0.000 | 0.000 | 0.000 |
| 303.2 | A | 0.0000 -0.0089 0.0000 | 0.000 | 0.000 | 0.000 | 0.000 | 0.000 | 0.000 | 0.000 |
| 337.7 | B | -0.0028 0.0000 0.0043 | 0.000 | 0.000 | 0.000 | 0.000 | 0.000 | 0.000 | 0.000 |
| 352.0 | A | 0.0000 0.4476 0.0000 | 0.000 | 0.063 | 0.000 | 0.000 | 0.000 | 0.000 | 0.021 |
| 352.1 | B | -0.4750 0.0000 0.1909 | 0.071 | 0.000 | 0.011 | 0.000 | -0.029 | 0.000 | 0.027 |
| 355.3 | A | 0.0000 0.0476 0.0000 | 0.000 | 0.001 | 0.000 | 0.000 | 0.000 | 0.000 | 0.000 |

With ε∞, the static permittivity is:

```
 3.493   0.000  -0.265
 0.000   5.645   0.000
-0.265   0.000   9.301
```

Its principal values are 3.48, 5.64 and 9.31, with a mean of 6.15, of which the lattice gives 51%. It is the value at fixed cell shape, harmonic and at 0 K.

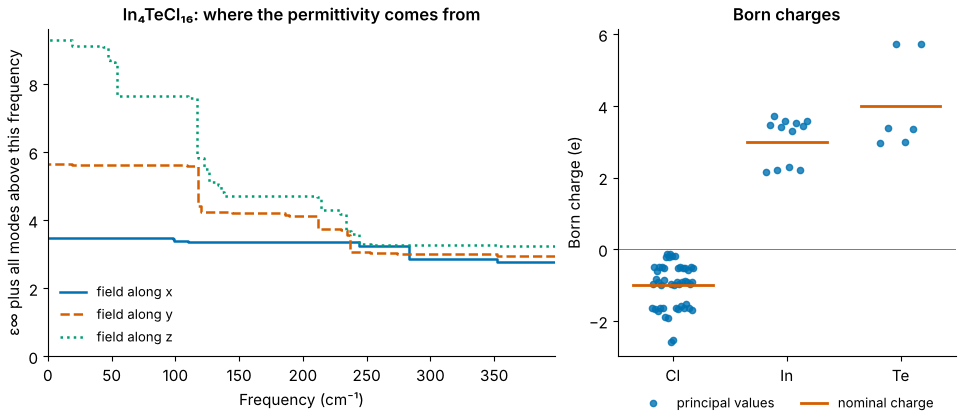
Left: the diagonal entries of the permittivity of polymorph S8 of In4TeCl16, as ε∞ plus what each real polar mode adds, summed from the highest mode down, so that they reach the static values at zero frequency. Right: the three principal values of the Born charge of each site, by element.

## Longitudinal modes

A long longitudinal wave of polarisation carries its own field, which stiffens it. For a wave along the unit vector q, the dynamical matrix gains 4π(e²/4πε₀) (q·p)(q·p)′/(V q·ε∞·q) between any two polar modes. The table has the polar modes' frequencies in cm⁻¹, in order, without that field and for waves along each axis. A row needn't be one mode throughout, since the field mixes them.

| No field | q along x | q along y | q along z |
| --- | --- | --- | --- |
| 16.7 | 16.7 | 16.7 | 16.7 |
| 17.8 | 17.8 | 17.8 | 17.8 |
| 18.6 | 18.6 | 18.6 | 18.8 |
| 18.8 | 18.8 | 18.8 | 18.8 |
| 31.8 | 31.8 | 31.8 | 31.8 |
| 33.4 | 33.4 | 33.4 | 33.4 |
| 36.5 | 36.5 | 36.5 | 36.5 |
| 37.1 | 37.1 | 37.1 | 37.1 |
| 37.7 | 37.7 | 37.7 | 37.7 |
| 42.9 | 43.0 | 42.9 | 43.0 |
| 44.3 | 44.3 | 44.3 | 44.3 |
| 47.2 | 47.2 | 47.2 | 47.8 |
| 49.0 | 49.0 | 49.0 | 49.2 |
| 51.4 | 51.4 | 51.4 | 51.4 |
| 52.9 | 52.9 | 52.9 | 52.9 |
| 54.0 | 54.0 | 54.0 | 57.3 |
| 59.8 | 59.8 | 59.8 | 59.8 |
| 66.1 | 66.1 | 66.1 | 66.1 |
| 68.2 | 68.2 | 68.2 | 68.2 |
| 68.2 | 68.2 | 68.2 | 68.2 |
| 73.6 | 73.6 | 73.6 | 73.6 |
| 77.3 | 77.3 | 77.3 | 77.3 |
| 82.4 | 82.4 | 82.4 | 82.4 |
| 83.0 | 83.0 | 83.0 | 83.0 |
| 84.0 | 84.0 | 84.0 | 84.0 |
| 84.1 | 84.1 | 84.1 | 84.1 |
| 85.0 | 85.1 | 85.0 | 85.0 |
| 85.9 | 85.9 | 85.9 | 85.9 |
| 86.0 | 86.0 | 86.0 | 86.0 |
| 87.5 | 87.5 | 87.5 | 87.5 |
| 89.3 | 89.3 | 89.3 | 89.3 |
| 91.4 | 91.4 | 91.4 | 91.4 |
| 91.6 | 91.6 | 91.6 | 91.6 |
| 95.7 | 95.7 | 95.7 | 95.7 |
| 97.8 | 97.8 | 97.8 | 97.8 |
| 97.9 | 97.9 | 97.9 | 97.9 |
| 98.5 | 98.6 | 98.5 | 98.5 |
| 98.9 | 100.0 | 98.9 | 98.9 |
| 100.1 | 100.1 | 100.1 | 100.1 |
| 101.3 | 101.3 | 101.3 | 101.3 |
| 102.6 | 102.8 | 102.6 | 102.6 |
| 107.9 | 107.9 | 107.9 | 107.9 |
| 109.0 | 109.0 | 109.1 | 109.0 |
| 110.1 | 110.1 | 110.1 | 110.1 |
| 114.1 | 114.1 | 114.1 | 114.1 |
| 117.1 | 117.1 | 117.1 | 117.8 |
| 117.8 | 117.8 | 118.1 | 118.1 |
| 118.1 | 118.1 | 118.1 | 118.1 |
| 118.1 | 118.1 | 119.5 | 119.8 |
| 119.8 | 119.8 | 122.5 | 121.1 |
| 122.5 | 122.6 | 125.0 | 124.6 |
| 125.1 | 125.1 | 126.2 | 125.1 |
| 126.2 | 126.2 | 131.2 | 131.2 |
| 131.3 | 131.3 | 131.3 | 131.3 |
| 131.3 | 131.3 | 131.4 | 131.4 |
| 131.5 | 131.5 | 131.5 | 131.5 |
| 131.5 | 131.5 | 133.5 | 132.0 |
| 133.7 | 133.7 | 133.7 | 134.2 |
| 135.5 | 135.5 | 135.5 | 136.4 |
| 136.4 | 136.4 | 136.4 | 137.3 |
| 137.9 | 137.9 | 137.9 | 138.1 |
| 138.1 | 138.1 | 138.1 | 142.3 |
| 142.3 | 142.3 | 142.5 | 144.5 |
| 144.5 | 144.5 | 144.8 | 146.5 |
| 146.5 | 146.5 | 146.5 | 146.8 |
| 146.8 | 146.8 | 146.9 | 152.1 |
| 177.7 | 177.7 | 177.7 | 177.7 |
| 178.6 | 178.6 | 178.6 | 178.7 |
| 178.7 | 178.7 | 178.7 | 178.7 |
| 179.1 | 179.1 | 179.2 | 179.1 |
| 181.3 | 181.3 | 181.3 | 181.3 |
| 184.3 | 184.3 | 184.3 | 184.3 |
| 185.6 | 185.6 | 186.3 | 185.6 |
| 189.4 | 189.4 | 190.1 | 189.4 |
| 190.6 | 190.6 | 190.6 | 190.6 |
| 211.2 | 211.2 | 211.2 | 211.3 |
| 212.0 | 212.0 | 214.6 | 212.0 |
| 214.6 | 214.6 | 216.3 | 216.3 |
| 216.3 | 216.3 | 217.8 | 219.1 |
| 222.7 | 222.8 | 222.7 | 222.7 |
| 222.8 | 222.8 | 222.8 | 222.8 |
| 227.4 | 227.4 | 227.4 | 227.4 |
| 229.4 | 229.4 | 229.4 | 230.1 |
| 230.2 | 230.2 | 230.3 | 230.2 |
| 234.1 | 234.1 | 234.1 | 234.1 |
| 234.2 | 234.2 | 234.2 | 234.6 |
| 234.6 | 234.6 | 235.2 | 235.8 |
| 235.9 | 235.9 | 235.9 | 237.2 |
| 237.2 | 237.2 | 237.9 | 237.3 |
| 237.9 | 237.9 | 244.0 | 240.8 |
| 244.0 | 247.0 | 250.0 | 250.0 |
| 250.0 | 250.0 | 251.5 | 252.4 |
| 252.4 | 252.4 | 253.0 | 253.0 |
| 253.0 | 253.0 | 253.2 | 253.1 |
| 253.2 | 253.2 | 254.5 | 254.6 |
| 254.6 | 254.6 | 256.5 | 256.5 |
| 256.5 | 256.5 | 256.7 | 256.5 |
| 256.7 | 256.8 | 261.9 | 261.8 |
| 261.9 | 262.0 | 262.5 | 262.6 |
| 262.6 | 262.6 | 267.1 | 267.1 |
| 267.1 | 267.1 | 268.5 | 268.5 |
| 268.5 | 268.5 | 271.0 | 271.0 |
| 271.0 | 271.0 | 272.7 | 273.2 |
| 273.2 | 273.2 | 273.2 | 273.6 |
| 273.6 | 273.6 | 273.6 | 273.6 |
| 273.7 | 273.7 | 273.7 | 274.0 |
| 274.0 | 274.0 | 274.0 | 274.1 |
| 274.1 | 274.1 | 275.8 | 276.5 |
| 276.5 | 276.5 | 276.5 | 280.8 |
| 282.8 | 282.8 | 282.9 | 282.8 |
| 282.9 | 286.6 | 282.9 | 286.6 |
| 286.7 | 286.9 | 286.7 | 286.9 |
| 286.9 | 288.1 | 287.0 | 287.8 |
| 288.3 | 288.5 | 288.3 | 288.4 |
| 288.5 | 288.6 | 288.5 | 288.6 |
| 288.6 | 290.7 | 288.6 | 290.2 |
| 290.7 | 290.8 | 290.7 | 290.8 |
| 290.8 | 302.0 | 290.8 | 294.0 |
| 303.2 | 303.2 | 303.2 | 303.2 |
| 337.7 | 337.7 | 337.7 | 337.7 |
| 352.0 | 352.0 | 352.1 | 352.0 |
| 352.1 | 355.3 | 355.2 | 353.2 |
| 355.3 | 358.2 | 357.8 | 355.3 |

The Lyddane–Sachs–Teller relation checks the bookkeeping: the product of the squared frequencies with the field, over that without it, has to equal ε(0)/ε∞ along q. Along x the product is 1.256, and 3.493/2.781 = 1.256. Along y the product is 1.909, and 5.645/2.958 = 1.909. Along z the product is 2.861, and 9.301/3.250 = 2.861.

Over all directions the highest polar vibration reaches 359 cm⁻¹, against 355 without the field.

## Error bars

The mean of ε∞ is 3.00 ± 0.03. Worked out again, it changes by 0.022 with ε∞ raised by the program's estimate of its error.

The mean static permittivity is 6.15 ± 0.12. Worked out again, it changes by 0.005 with every frequency raised by 0.05%, as the tests moved the first frozen mode, with its noise added in quadrature; by 0.111 with the Born charges raised by the program's estimate of their error; by 0.022 with ε∞ raised by the program's estimate of its error. In quadrature those give 0.113.

The error bars are numerical, and rounded up. They leave out the functional's own error, which is usually the larger, and all effects of temperature.

```
Our DFT code, r²SCAN, ε∞ and the Born charges: 42 atoms (C2 at rest), 3×2×1 k-points, 500 eV, 3.3 min on one NVIDIA H100 GPU
```

## Limits

The static value is harmonic, at 0 K and fixed cell shape, and leaves out any conduction by ions or electrons.
